# Raman spectra of a single crystal: KRb4Mg9Au4H27, polymorph F1

The nominal charges in KRb4Mg9Au4H27 are K +1, Rb +1, Mg +2, Au +1 and H -1.

## Ordering F1-1 (P1)

It stands for 59% of the polymorph at 300 K. Its modes are its own, so what follows isn't averaged with other orderings.

The modes are from r²SCAN+rVV10, and the response to a field from r²SCAN, in our DFT code.

A single crystal shows a mode's Raman tensor entry by entry. With the laser polarised along i and the analyser along j, a line's area goes as the square of the entry ij, summed over a degenerate mode's partners, times (ν₀ − ν)⁴ (n + 1)/ν, as in a powder. The tensors are those calculated for the Raman spectrum, in the Cartesian axes of the relaxed cell, and are printed in its log.

The largest area is that of the mode at 1907 cm⁻¹ (A) in the geometry xx, where the squared entry is 493.6515 Å⁴/amu. With that as 100, at 532 nm and 300 K, the areas are:

| cm⁻¹ | Symmetry | xx | yy | zz | yz | xz | xy |
| --- | --- | --- | --- | --- | --- | --- | --- |
| 29.7 | A | 1.9 | 1.6 | 0.7 | 1.5 | 1.3 | 1.7 |
| 32.1 | A | 2.5 | 0.1 | 1.8 | 0.0 | 0.1 | 4.1 |
| 33.8 | A | 47.4 | 0.0 | 2.1 | 2.9 | 0.1 | 2.6 |
| 39.4 | A | 4.3 | 0.6 | 0.0 | 0.3 | 1.6 | 2.3 |
| 40.4 | A | 21.3 | 1.8 | 0.0 | 1.7 | 0.0 | 0.7 |
| 43.0 | A | 1.0 | 0.1 | 0.0 | 0.0 | 0.7 | 0.0 |
| 45.3 | A | 8.7 | 0.0 | 0.0 | 1.2 | 0.1 | 0.0 |
| 46.4 | A | 0.0 | 0.3 | 0.0 | 1.3 | 0.3 | 0.2 |
| 50.3 | A | 2.8 | 1.2 | 0.1 | 0.3 | 0.0 | 0.4 |
| 52.1 | A | 3.3 | 0.1 | 0.0 | 0.1 | 0.0 | 0.8 |
| 54.1 | A | 11.6 | 0.8 | 0.0 | 0.1 | 0.5 | 0.0 |
| 56.4 | A | 0.0 | 0.7 | 2.1 | 0.7 | 0.1 | 0.0 |
| 57.6 | A | 0.2 | 0.2 | 0.1 | 0.4 | 0.1 | 0.6 |
| 59.2 | A | 0.7 | 0.1 | 1.3 | 1.1 | 0.0 | 0.5 |
| 65.5 | A | 1.2 | 0.4 | 0.1 | 0.5 | 0.1 | 0.0 |
| 66.4 | A | 0.9 | 0.6 | 0.4 | 0.0 | 0.0 | 0.4 |
| 68.4 | A | 0.1 | 2.4 | 0.5 | 1.6 | 0.0 | 0.0 |
| 72.6 | A | 0.6 | 0.3 | 0.2 | 0.0 | 0.0 | 0.0 |
| 73.8 | A | 0.6 | 0.4 | 0.0 | 0.0 | 0.3 | 0.2 |
| 82.8 | A | 0.4 | 0.5 | 0.1 | 0.0 | 0.2 | 0.0 |
| 90.4 | A | 1.2 | 1.2 | 0.2 | 0.1 | 0.0 | 0.0 |
| 92.1 | A | 0.5 | 0.4 | 0.1 | 0.0 | 0.0 | 0.0 |
| 96.4 | A | 0.0 | 0.9 | 0.0 | 0.0 | 0.0 | 0.0 |
| 107.5 | A | 0.4 | 0.6 | 0.0 | 0.0 | 0.4 | 0.0 |
| 114.4 | A | 0.0 | 0.8 | 0.0 | 0.5 | 0.1 | 0.0 |
| 117.2 | A | 0.3 | 0.3 | 0.2 | 0.0 | 0.1 | 0.0 |
| 140.2 | A | 1.4 | 0.0 | 2.2 | 0.3 | 0.1 | 0.1 |
| 141.5 | A | 0.8 | 0.0 | 1.1 | 1.1 | 0.1 | 0.0 |
| 144.2 | A | 0.2 | 0.1 | 0.3 | 0.3 | 0.2 | 0.6 |
| 153.1 | A | 1.6 | 0.4 | 0.0 | 0.0 | 0.0 | 0.2 |
| 161.2 | A | 0.1 | 0.3 | 0.1 | 0.3 | 0.1 | 0.0 |
| 162.9 | A | 0.6 | 0.4 | 0.0 | 0.0 | 0.0 | 0.1 |
| 165.0 | A | 1.1 | 0.0 | 0.3 | 2.5 | 0.1 | 0.0 |
| 168.6 | A | 0.0 | 0.3 | 0.0 | 0.5 | 0.0 | 0.0 |
| 169.9 | A | 0.0 | 0.1 | 0.0 | 0.2 | 0.0 | 0.7 |
| 181.0 | A | 0.0 | 0.4 | 0.0 | 1.1 | 0.0 | 0.0 |
| 183.3 | A | 0.1 | 0.1 | 0.2 | 0.0 | 0.0 | 0.0 |
| 188.6 | A | 0.4 | 0.0 | 0.0 | 0.3 | 0.0 | 0.0 |
| 195.7 | A | 0.0 | 0.5 | 0.0 | 0.0 | 0.1 | 0.4 |
| 198.6 | A | 1.1 | 0.5 | 0.7 | 0.0 | 0.0 | 0.0 |
| 209.8 | A | 0.3 | 0.7 | 0.7 | 0.0 | 0.0 | 0.0 |
| 242.8 | A | 0.0 | 0.1 | 0.4 | 0.1 | 0.0 | 0.0 |
| 251.4 | A | 0.0 | 0.1 | 0.0 | 0.1 | 0.0 | 0.0 |
| 255.0 | A | 0.0 | 0.0 | 0.0 | 0.0 | 0.0 | 0.0 |
| 287.2 | A | 0.5 | 3.8 | 3.0 | 1.2 | 0.0 | 0.0 |
| 314.1 | A | 0.0 | 3.7 | 0.0 | 0.0 | 0.5 | 0.0 |
| 322.9 | A | 1.2 | 0.3 | 0.3 | 0.0 | 0.4 | 0.1 |
| 327.6 | A | 2.4 | 0.2 | 0.0 | 0.0 | 0.2 | 0.1 |
| 338.3 | A | 0.2 | 0.2 | 0.0 | 0.0 | 0.1 | 0.0 |
| 341.2 | A | 0.1 | 0.1 | 0.1 | 0.0 | 0.0 | 0.0 |
| 352.9 | A | 0.0 | 0.3 | 0.1 | 0.0 | 0.1 | 0.0 |
| 353.4 | A | 0.0 | 0.1 | 0.0 | 0.0 | 0.0 | 0.0 |
| 358.2 | A | 0.0 | 0.6 | 0.1 | 0.0 | 1.8 | 0.4 |
| 376.8 | A | 1.4 | 15.2 | 0.1 | 0.3 | 0.1 | 0.6 |
| 381.8 | A | 1.5 | 0.2 | 1.4 | 0.0 | 0.3 | 0.0 |
| 432.5 | A | 6.2 | 7.1 | 4.4 | 2.2 | 1.3 | 0.1 |
| 469.9 | A | 0.0 | 6.0 | 3.8 | 0.0 | 0.0 | 0.1 |
| 493.4 | A | 0.0 | 1.9 | 0.3 | 3.5 | 0.1 | 0.1 |
| 495.1 | A | 0.0 | 0.0 | 0.0 | 0.0 | 0.2 | 0.0 |
| 510.3 | A | 0.1 | 0.0 | 3.8 | 4.5 | 0.1 | 0.0 |
| 526.7 | A | 0.1 | 0.0 | 2.1 | 0.4 | 0.0 | 0.1 |
| 534.7 | A | 0.5 | 0.4 | 5.6 | 0.1 | 0.1 | 0.0 |
| 547.8 | A | 0.0 | 3.2 | 0.0 | 2.4 | 0.1 | 0.0 |
| 552.7 | A | 0.0 | 0.5 | 0.8 | 0.0 | 0.0 | 0.0 |
| 565.4 | A | 0.2 | 0.8 | 0.3 | 1.0 | 0.1 | 0.1 |
| 574.7 | A | 0.0 | 0.1 | 1.7 | 0.0 | 0.0 | 0.1 |
| 588.1 | A | 0.0 | 4.0 | 0.2 | 0.0 | 0.0 | 0.1 |
| 602.9 | A | 0.0 | 20.6 | 3.8 | 5.3 | 0.0 | 2.2 |
| 637.5 | A | 0.5 | 2.3 | 0.6 | 0.0 | 0.5 | 0.2 |
| 663.3 | A | 0.7 | 0.6 | 0.2 | 0.1 | 1.0 | 0.4 |
| 679.5 | A | 0.3 | 0.4 | 1.8 | 0.9 | 0.2 | 0.5 |
| 685.2 | A | 0.0 | 0.8 | 0.0 | 0.0 | 0.1 | 0.2 |
| 744.0 | A | 1.7 | 2.4 | 2.2 | 0.3 | 0.5 | 1.6 |
| 755.9 | A | 6.7 | 6.7 | 0.8 | 3.3 | 0.1 | 2.6 |
| 775.5 | A | 0.1 | 0.0 | 0.0 | 0.0 | 0.1 | 0.0 |
| 787.6 | A | 0.1 | 0.2 | 0.2 | 0.0 | 0.0 | 0.0 |
| 796.5 | A | 0.2 | 2.8 | 0.2 | 0.1 | 0.1 | 0.4 |
| 799.9 | A | 0.1 | 0.9 | 0.4 | 0.0 | 0.1 | 0.0 |
| 815.2 | A | 0.3 | 0.2 | 0.8 | 0.3 | 0.1 | 0.0 |
| 821.0 | A | 0.1 | 0.1 | 0.1 | 0.0 | 0.0 | 0.1 |
| 825.3 | A | 0.0 | 0.0 | 0.1 | 0.0 | 0.1 | 0.1 |
| 851.4 | A | 0.1 | 0.1 | 0.2 | 0.0 | 0.9 | 0.1 |
| 871.5 | A | 0.0 | 0.1 | 0.0 | 0.1 | 0.0 | 0.0 |
| 897.2 | A | 0.0 | 0.8 | 0.0 | 0.0 | 0.3 | 0.0 |
| 900.5 | A | 0.0 | 0.3 | 0.2 | 0.1 | 0.9 | 0.1 |
| 911.7 | A | 0.1 | 0.4 | 0.6 | 0.2 | 0.0 | 0.0 |
| 915.9 | A | 0.0 | 0.1 | 0.0 | 0.0 | 0.2 | 0.0 |
| 931.1 | A | 0.0 | 0.0 | 0.1 | 0.1 | 0.0 | 0.1 |
| 932.4 | A | 0.2 | 0.4 | 0.6 | 0.0 | 0.1 | 0.0 |
| 938.0 | A | 0.4 | 0.6 | 2.1 | 0.5 | 0.0 | 0.0 |
| 949.7 | A | 0.0 | 0.7 | 0.2 | 0.1 | 0.1 | 0.4 |
| 967.3 | A | 0.1 | 1.0 | 1.1 | 0.0 | 0.1 | 0.0 |
| 975.5 | A | 0.0 | 0.2 | 0.3 | 0.0 | 0.4 | 0.4 |
| 982.4 | A | 0.1 | 0.2 | 0.0 | 0.7 | 0.0 | 0.0 |
| 988.3 | A | 0.0 | 0.0 | 0.0 | 0.0 | 0.1 | 2.4 |
| 1010.3 | A | 0.0 | 0.1 | 0.1 | 0.8 | 0.0 | 0.1 |
| 1022.3 | A | 0.1 | 0.0 | 0.1 | 0.0 | 0.0 | 0.0 |
| 1059.1 | A | 0.0 | 0.0 | 0.0 | 0.0 | 0.0 | 0.0 |
| 1061.1 | A | 0.0 | 0.0 | 0.0 | 0.0 | 0.0 | 0.1 |
| 1084.2 | A | 0.0 | 0.2 | 0.2 | 0.0 | 0.1 | 1.0 |
| 1094.3 | A | 0.0 | 0.3 | 1.4 | 0.0 | 0.0 | 0.1 |
| 1096.6 | A | 0.0 | 0.1 | 0.6 | 0.0 | 0.0 | 0.0 |
| 1106.8 | A | 0.0 | 0.0 | 0.0 | 0.0 | 0.0 | 0.0 |
| 1111.9 | A | 0.0 | 0.0 | 1.0 | 0.3 | 0.0 | 0.0 |
| 1113.5 | A | 0.2 | 0.7 | 0.3 | 0.0 | 0.0 | 0.0 |
| 1117.7 | A | 0.2 | 0.2 | 0.2 | 0.1 | 0.0 | 0.1 |
| 1119.4 | A | 0.2 | 0.0 | 0.0 | 0.1 | 0.0 | 0.0 |
| 1137.4 | A | 0.0 | 0.2 | 0.1 | 0.2 | 0.0 | 0.1 |
| 1154.1 | A | 0.4 | 0.0 | 0.2 | 0.0 | 0.0 | 0.0 |
| 1165.3 | A | 0.3 | 0.0 | 0.2 | 0.0 | 0.0 | 0.0 |
| 1186.3 | A | 1.9 | 2.5 | 2.1 | 0.0 | 0.0 | 0.0 |
| 1199.8 | A | 4.6 | 6.8 | 7.4 | 0.1 | 0.0 | 0.0 |
| 1201.5 | A | 0.0 | 0.0 | 0.2 | 0.0 | 0.0 | 0.1 |
| 1207.9 | A | 1.9 | 0.6 | 1.8 | 0.1 | 0.0 | 0.0 |
| 1218.8 | A | 2.2 | 3.2 | 1.2 | 0.0 | 0.0 | 0.0 |
| 1250.7 | A | 0.1 | 0.1 | 0.2 | 0.0 | 0.0 | 0.0 |
| 1263.0 | A | 0.0 | 0.2 | 0.2 | 0.1 | 0.0 | 0.0 |
| 1282.8 | A | 0.0 | 0.0 | 0.1 | 0.0 | 0.0 | 0.0 |
| 1302.8 | A | 0.1 | 0.0 | 0.0 | 0.1 | 0.2 | 0.0 |
| 1329.8 | A | 0.0 | 0.0 | 0.0 | 0.0 | 0.0 | 0.0 |
| 1360.1 | A | 2.3 | 0.6 | 0.0 | 0.0 | 0.0 | 0.0 |
| 1375.3 | A | 0.5 | 0.3 | 0.1 | 0.0 | 0.0 | 0.0 |
| 1399.8 | A | 4.4 | 5.4 | 0.4 | 0.7 | 0.0 | 0.0 |
| 1428.7 | A | 0.1 | 1.3 | 0.1 | 0.7 | 0.0 | 0.0 |
| 1644.8 | A | 13.7 | 0.0 | 0.0 | 0.0 | 0.1 | 1.0 |
| 1798.1 | A | 0.0 | 0.0 | 0.1 | 0.0 | 0.0 | 0.0 |
| 1805.7 | A | 0.0 | 0.2 | 0.1 | 0.0 | 0.0 | 0.0 |
| 1817.2 | A | 0.1 | 0.8 | 0.0 | 0.3 | 0.0 | 0.0 |
| 1907.1 | A | 100.0 | 0.0 | 0.0 | 0.0 | 0.1 | 0.9 |
| 2089.1 | A | 0.1 | 2.4 | 3.9 | 2.7 | 0.3 | 0.1 |
| 2091.3 | A | 0.0 | 5.7 | 7.3 | 5.5 | 0.0 | 0.0 |
| 2102.4 | A | 0.1 | 5.5 | 8.0 | 5.7 | 0.3 | 0.1 |

The polar modes' values are for transverse waves, and a geometry that makes a longitudinal or an oblique wave would shift them.

The Raman tensors are static ones, which hold for a laser well below the crystal's electronic transitions. On its k-mesh, r²SCAN+rVV10 gives a gap of 2.52 eV and a smallest direct gap of 2.57 eV. The r²SCAN run for the field gives a gap of 2.56 eV on its own mesh. The laser's 2.33 eV is 0.19 eV below the smallest calculated gap, where the approach to resonance can already strengthen some lines more than others.

These gaps are only a guide to where absorption starts, since semilocal functionals tend to make gaps too small, a k-mesh can miss the band edges, and excitons are left out. The modes' frequencies and symmetries don't depend on the laser, but the strengths are those of scattering far from resonance, and a spectrum measured with this laser may have different ones.

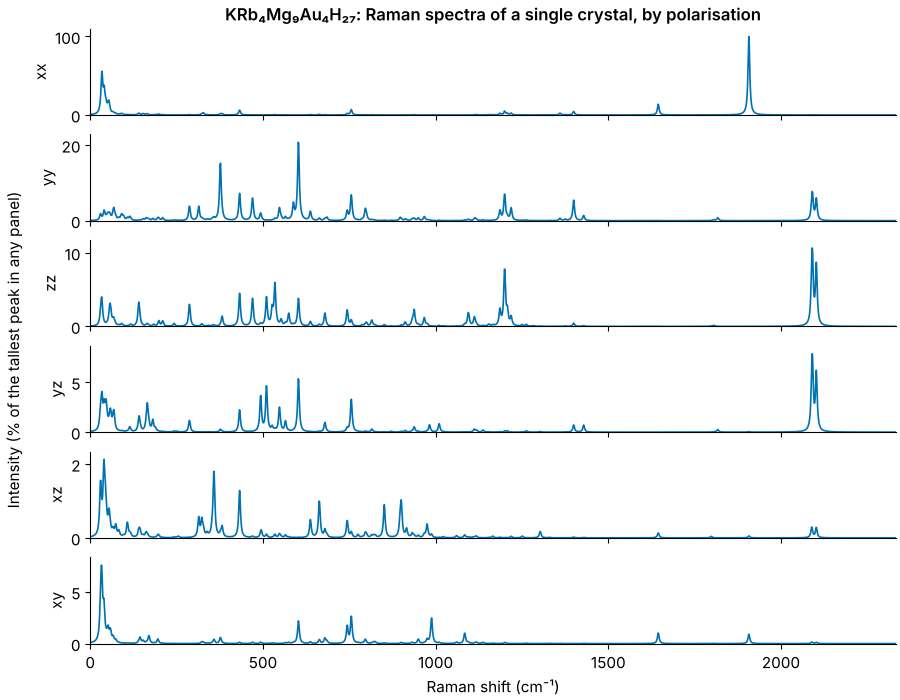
The Raman spectra of a single crystal of ordering F1-1 (P1) at 532 nm and 300 K, with resonance left out. Each panel's two letters are the Cartesian axes along which the incoming and the scattered light are polarised, and each has its own scale. Lines are drawn 6 cm⁻¹ wide.

## Ordering F1-2 (P1)

It stands for 33% of the polymorph at 300 K. Its modes are its own, so what follows isn't averaged with other orderings.

The modes are from r²SCAN+rVV10, and the response to a field from r²SCAN, in our DFT code.

A single crystal shows a mode's Raman tensor entry by entry. With the laser polarised along i and the analyser along j, a line's area goes as the square of the entry ij, summed over a degenerate mode's partners, times (ν₀ − ν)⁴ (n + 1)/ν, as in a powder. The tensors are those calculated for the Raman spectrum, in the Cartesian axes of the relaxed cell, and are printed in its log.

The largest area is that of the mode at 1892 cm⁻¹ (A) in the geometry xx, where the squared entry is 591.8647 Å⁴/amu. With that as 100, at 532 nm and 300 K, the areas are:

| cm⁻¹ | Symmetry | xx | yy | zz | yz | xz | xy |
| --- | --- | --- | --- | --- | --- | --- | --- |
| 30.4 | A | 2.1 | 2.1 | 0.5 | 2.4 | 2.4 | 1.7 |
| 33.0 | A | 46.0 | 0.3 | 1.0 | 2.2 | 0.0 | 2.6 |
| 34.3 | A | 0.0 | 0.0 | 2.8 | 0.2 | 0.1 | 4.3 |
| 39.3 | A | 16.1 | 0.1 | 0.1 | 0.0 | 1.8 | 0.5 |
| 41.2 | A | 12.4 | 3.3 | 0.0 | 1.9 | 0.3 | 1.1 |
| 43.0 | A | 0.0 | 0.0 | 0.1 | 0.0 | 0.6 | 0.1 |
| 46.6 | A | 8.2 | 0.4 | 0.1 | 2.5 | 0.1 | 0.1 |
| 47.5 | A | 1.8 | 0.1 | 0.1 | 0.2 | 0.1 | 0.6 |
| 51.3 | A | 0.5 | 0.8 | 0.2 | 0.3 | 0.1 | 0.0 |
| 53.3 | A | 0.4 | 0.6 | 0.4 | 0.0 | 0.2 | 0.4 |
| 54.3 | A | 18.0 | 0.0 | 0.0 | 0.3 | 0.8 | 0.1 |
| 55.5 | A | 4.9 | 0.2 | 0.8 | 0.0 | 0.0 | 0.0 |
| 56.2 | A | 0.1 | 0.0 | 0.1 | 0.2 | 0.2 | 0.2 |
| 58.9 | A | 1.0 | 1.1 | 0.4 | 1.0 | 0.0 | 0.0 |
| 61.7 | A | 0.4 | 0.0 | 0.0 | 0.4 | 0.0 | 0.9 |
| 66.6 | A | 0.2 | 2.4 | 0.1 | 0.9 | 0.0 | 0.0 |
| 68.8 | A | 2.0 | 0.0 | 0.1 | 0.3 | 0.1 | 0.0 |
| 71.7 | A | 0.3 | 0.4 | 0.0 | 0.0 | 0.2 | 0.1 |
| 77.7 | A | 0.0 | 0.2 | 1.1 | 0.2 | 0.0 | 0.0 |
| 82.5 | A | 0.5 | 0.7 | 0.0 | 0.0 | 0.2 | 0.0 |
| 85.4 | A | 0.3 | 0.9 | 0.1 | 0.0 | 0.1 | 0.0 |
| 91.0 | A | 0.1 | 0.4 | 0.5 | 0.0 | 0.1 | 0.0 |
| 93.5 | A | 1.1 | 0.4 | 0.1 | 0.6 | 0.1 | 0.0 |
| 100.5 | A | 0.1 | 0.4 | 0.1 | 0.1 | 0.0 | 0.0 |
| 112.4 | A | 0.1 | 0.2 | 0.1 | 0.1 | 0.1 | 0.0 |
| 126.3 | A | 0.4 | 1.4 | 0.2 | 0.2 | 0.0 | 0.0 |
| 139.8 | A | 0.3 | 0.1 | 3.2 | 0.8 | 0.1 | 0.0 |
| 141.2 | A | 2.2 | 0.0 | 0.0 | 0.3 | 0.0 | 0.1 |
| 146.5 | A | 0.1 | 0.3 | 0.2 | 0.0 | 0.0 | 0.2 |
| 153.0 | A | 2.0 | 0.3 | 0.0 | 0.0 | 0.1 | 0.3 |
| 161.3 | A | 0.2 | 0.6 | 0.0 | 0.0 | 0.1 | 0.0 |
| 162.4 | A | 1.2 | 0.0 | 0.0 | 0.0 | 0.0 | 0.0 |
| 164.1 | A | 0.8 | 0.0 | 0.1 | 2.7 | 0.0 | 0.0 |
| 166.0 | A | 0.1 | 0.1 | 0.0 | 0.2 | 0.0 | 0.0 |
| 169.3 | A | 0.0 | 0.1 | 0.0 | 0.2 | 0.0 | 0.6 |
| 180.7 | A | 0.0 | 0.2 | 0.0 | 0.7 | 0.0 | 0.0 |
| 183.3 | A | 0.0 | 0.0 | 0.2 | 0.0 | 0.0 | 0.1 |
| 187.0 | A | 0.2 | 0.0 | 0.1 | 0.5 | 0.0 | 0.0 |
| 194.9 | A | 0.0 | 0.4 | 0.0 | 0.1 | 0.1 | 0.4 |
| 197.6 | A | 0.6 | 0.1 | 0.9 | 0.0 | 0.0 | 0.0 |
| 208.0 | A | 0.1 | 0.7 | 0.5 | 0.0 | 0.0 | 0.0 |
| 243.5 | A | 0.0 | 0.1 | 0.1 | 0.2 | 0.0 | 0.0 |
| 251.8 | A | 0.0 | 0.1 | 0.0 | 0.0 | 0.0 | 0.0 |
| 255.0 | A | 0.0 | 0.0 | 0.0 | 0.0 | 0.0 | 0.0 |
| 287.0 | A | 0.5 | 3.7 | 2.8 | 1.2 | 0.0 | 0.0 |
| 315.3 | A | 1.7 | 1.3 | 0.5 | 0.0 | 0.3 | 0.3 |
| 324.4 | A | 1.8 | 0.0 | 0.0 | 0.0 | 0.0 | 0.0 |
| 335.3 | A | 0.8 | 2.8 | 0.0 | 0.0 | 0.3 | 0.0 |
| 337.5 | A | 0.2 | 0.1 | 0.0 | 0.0 | 0.1 | 0.0 |
| 341.2 | A | 0.0 | 0.1 | 0.0 | 0.1 | 0.0 | 0.0 |
| 344.9 | A | 0.1 | 0.0 | 0.5 | 0.0 | 1.2 | 0.2 |
| 352.6 | A | 0.0 | 0.3 | 0.0 | 0.0 | 0.1 | 0.0 |
| 353.3 | A | 0.0 | 0.1 | 0.0 | 0.0 | 0.0 | 0.0 |
| 367.2 | A | 3.0 | 8.7 | 0.0 | 0.0 | 0.0 | 0.5 |
| 386.4 | A | 0.8 | 0.5 | 0.8 | 0.2 | 0.4 | 0.0 |
| 425.6 | A | 4.3 | 7.6 | 2.7 | 0.7 | 0.8 | 0.5 |
| 467.7 | A | 0.4 | 6.5 | 3.8 | 0.1 | 0.1 | 0.0 |
| 490.1 | A | 0.1 | 4.3 | 0.1 | 3.8 | 0.0 | 0.1 |
| 494.6 | A | 0.0 | 1.4 | 0.6 | 0.2 | 0.1 | 0.0 |
| 514.2 | A | 0.2 | 0.9 | 3.6 | 2.9 | 0.0 | 0.1 |
| 529.1 | A | 0.0 | 2.5 | 6.2 | 0.8 | 0.1 | 0.0 |
| 546.0 | A | 0.1 | 0.2 | 1.4 | 0.0 | 0.1 | 0.0 |
| 556.3 | A | 0.0 | 0.2 | 0.0 | 1.4 | 0.0 | 0.0 |
| 562.3 | A | 0.0 | 0.0 | 2.1 | 0.8 | 0.0 | 0.1 |
| 569.4 | A | 0.5 | 0.3 | 0.0 | 3.7 | 0.0 | 0.3 |
| 575.7 | A | 0.3 | 1.3 | 1.4 | 0.1 | 0.0 | 0.5 |
| 596.7 | A | 0.0 | 0.5 | 0.5 | 0.7 | 0.0 | 1.0 |
| 599.6 | A | 0.2 | 15.1 | 0.2 | 0.7 | 0.0 | 0.3 |
| 641.4 | A | 0.5 | 1.9 | 0.3 | 0.0 | 0.5 | 0.1 |
| 671.8 | A | 1.0 | 0.6 | 0.7 | 0.0 | 1.1 | 0.4 |
| 679.0 | A | 0.1 | 0.0 | 0.9 | 0.5 | 0.0 | 0.1 |
| 690.2 | A | 0.0 | 0.5 | 0.1 | 0.2 | 0.0 | 0.0 |
| 750.4 | A | 0.3 | 3.3 | 1.7 | 0.9 | 0.4 | 0.6 |
| 771.5 | A | 9.0 | 1.2 | 1.3 | 2.0 | 0.1 | 3.1 |
| 775.6 | A | 0.7 | 0.0 | 0.0 | 0.1 | 0.0 | 0.0 |
| 786.6 | A | 0.0 | 0.2 | 0.2 | 0.0 | 0.0 | 0.1 |
| 804.5 | A | 2.0 | 4.3 | 0.8 | 0.5 | 0.2 | 0.0 |
| 807.9 | A | 0.0 | 0.1 | 0.1 | 0.0 | 0.0 | 0.0 |
| 814.9 | A | 1.0 | 1.3 | 0.9 | 0.3 | 0.2 | 0.4 |
| 823.0 | A | 0.2 | 0.1 | 0.7 | 0.2 | 0.0 | 0.0 |
| 829.7 | A | 0.0 | 0.0 | 0.0 | 0.0 | 0.2 | 0.0 |
| 848.1 | A | 0.1 | 0.0 | 0.1 | 0.0 | 0.6 | 0.1 |
| 872.0 | A | 0.0 | 0.1 | 0.1 | 0.1 | 0.0 | 0.0 |
| 890.9 | A | 0.0 | 0.0 | 0.0 | 0.0 | 0.6 | 0.0 |
| 899.5 | A | 0.0 | 0.6 | 0.0 | 0.0 | 0.0 | 0.1 |
| 901.9 | A | 0.1 | 0.1 | 0.3 | 0.1 | 0.1 | 0.0 |
| 920.5 | A | 0.0 | 0.3 | 0.2 | 0.1 | 0.2 | 0.0 |
| 924.2 | A | 0.1 | 0.1 | 0.3 | 0.0 | 0.2 | 0.0 |
| 931.6 | A | 0.4 | 1.3 | 3.1 | 0.8 | 0.2 | 0.0 |
| 941.6 | A | 0.2 | 0.0 | 0.0 | 0.1 | 0.1 | 0.2 |
| 951.9 | A | 0.0 | 1.0 | 0.6 | 0.0 | 0.2 | 0.0 |
| 964.2 | A | 0.1 | 0.0 | 0.1 | 0.0 | 0.1 | 0.2 |
| 970.5 | A | 0.0 | 0.8 | 0.6 | 0.2 | 0.4 | 0.6 |
| 978.9 | A | 0.0 | 0.1 | 0.0 | 1.2 | 0.1 | 0.0 |
| 988.6 | A | 0.0 | 0.0 | 0.0 | 0.0 | 0.0 | 1.5 |
| 1006.6 | A | 0.1 | 0.0 | 0.4 | 0.7 | 0.0 | 0.0 |
| 1019.5 | A | 0.1 | 0.0 | 0.0 | 0.0 | 0.0 | 0.1 |
| 1052.3 | A | 0.0 | 0.0 | 0.1 | 0.0 | 0.0 | 0.1 |
| 1060.6 | A | 0.0 | 0.0 | 0.0 | 0.0 | 0.0 | 0.1 |
| 1083.6 | A | 0.0 | 0.0 | 0.0 | 0.0 | 0.1 | 0.9 |
| 1093.2 | A | 0.0 | 0.5 | 1.0 | 0.0 | 0.0 | 0.0 |
| 1096.8 | A | 0.0 | 0.0 | 0.1 | 0.0 | 0.0 | 0.0 |
| 1103.4 | A | 0.0 | 0.1 | 0.2 | 0.1 | 0.0 | 0.1 |
| 1108.7 | A | 0.3 | 0.4 | 0.1 | 0.0 | 0.0 | 0.0 |
| 1112.4 | A | 0.1 | 0.5 | 1.8 | 0.6 | 0.0 | 0.0 |
| 1117.8 | A | 0.0 | 0.0 | 0.1 | 0.0 | 0.0 | 0.0 |
| 1124.1 | A | 0.1 | 0.1 | 0.0 | 0.0 | 0.0 | 0.1 |
| 1134.3 | A | 0.0 | 0.1 | 0.0 | 0.1 | 0.0 | 0.1 |
| 1152.5 | A | 0.1 | 0.1 | 0.0 | 0.0 | 0.0 | 0.0 |
| 1159.8 | A | 0.9 | 0.1 | 0.7 | 0.0 | 0.0 | 0.1 |
| 1180.1 | A | 3.9 | 5.4 | 6.0 | 0.1 | 0.0 | 0.0 |
| 1183.7 | A | 0.2 | 0.4 | 0.7 | 0.0 | 0.0 | 0.0 |
| 1201.6 | A | 0.2 | 0.6 | 0.7 | 0.1 | 0.0 | 0.1 |
| 1203.7 | A | 1.5 | 0.4 | 1.5 | 0.1 | 0.0 | 0.0 |
| 1215.4 | A | 2.9 | 4.0 | 2.3 | 0.0 | 0.0 | 0.0 |
| 1244.0 | A | 0.2 | 0.2 | 0.3 | 0.0 | 0.1 | 0.0 |
| 1259.6 | A | 0.1 | 0.0 | 0.6 | 0.1 | 0.0 | 0.0 |
| 1280.2 | A | 0.0 | 0.0 | 0.1 | 0.0 | 0.0 | 0.0 |
| 1299.8 | A | 0.1 | 0.1 | 0.0 | 0.0 | 0.2 | 0.0 |
| 1330.9 | A | 0.0 | 0.1 | 0.0 | 0.0 | 0.0 | 0.0 |
| 1367.5 | A | 2.1 | 0.2 | 0.0 | 0.0 | 0.0 | 0.1 |
| 1371.0 | A | 0.2 | 0.1 | 0.0 | 0.0 | 0.0 | 0.0 |
| 1406.1 | A | 4.0 | 2.3 | 0.2 | 0.3 | 0.0 | 0.0 |
| 1431.7 | A | 0.3 | 0.9 | 0.1 | 0.7 | 0.0 | 0.0 |
| 1615.4 | A | 27.1 | 0.0 | 0.0 | 0.0 | 0.2 | 1.2 |
| 1797.9 | A | 0.0 | 0.0 | 0.0 | 0.0 | 0.0 | 0.0 |
| 1806.0 | A | 0.1 | 0.0 | 0.1 | 0.0 | 0.0 | 0.0 |
| 1816.4 | A | 0.0 | 1.0 | 0.0 | 0.4 | 0.0 | 0.0 |
| 1892.4 | A | 100.0 | 0.0 | 0.0 | 0.0 | 0.2 | 1.1 |
| 2089.6 | A | 0.0 | 1.6 | 2.5 | 1.9 | 0.2 | 0.1 |
| 2091.3 | A | 0.0 | 3.8 | 6.4 | 4.3 | 0.1 | 0.1 |
| 2097.1 | A | 0.1 | 5.2 | 7.7 | 5.8 | 0.1 | 0.0 |

The polar modes' values are for transverse waves, and a geometry that makes a longitudinal or an oblique wave would shift them.

The Raman tensors are static ones, which hold for a laser well below the crystal's electronic transitions. On its k-mesh, r²SCAN+rVV10 gives a gap of 2.45 eV and a smallest direct gap of 2.49 eV. The r²SCAN run for the field gives a gap of 2.50 eV on its own mesh. The laser's 2.33 eV is 0.12 eV below the smallest calculated gap, where the approach to resonance can already strengthen some lines more than others.

These gaps are only a guide to where absorption starts, since semilocal functionals tend to make gaps too small, a k-mesh can miss the band edges, and excitons are left out. The modes' frequencies and symmetries don't depend on the laser, but the strengths are those of scattering far from resonance, and a spectrum measured with this laser may have different ones.

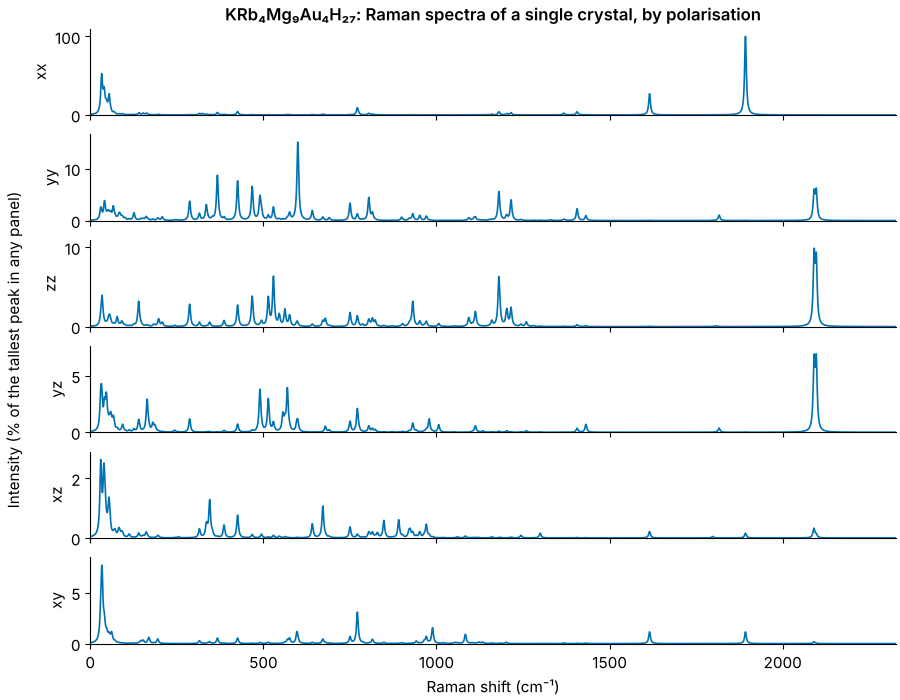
The Raman spectra of a single crystal of ordering F1-2 (P1) at 532 nm and 300 K, with resonance left out. Each panel's two letters are the Cartesian axes along which the incoming and the scattered light are polarised, and each has its own scale. Lines are drawn 6 cm⁻¹ wide.
